# Growing a film: the amorphous limit and substrates: Si4SnPbO12, polymorph F1

The nominal charges in Si4SnPbO12 are Si +4, Sn +4, Pb +4 and O -2.

Five copies of S1, of 108 atoms each, were melted in the learned potential at 4000 K, which is superheated and no melting point, and held there for 8 ps. Each liquid was relaxed as it stood, and also cooled from 3000 to 800 K at 68.8 K/ps and then relaxed.

To melt it, the crystal was expanded and heated in steps. The slowest element's mean square displacement in each step, as the median of the five, and then in each held liquid over its second half:
```
1200 K  0.39 Å²
1600 K  0.41 Å²
2000 K  0.72 Å²
2500 K  1.58 Å²
3200 K  2.11 Å²
4000 K  4.54 Å²
in the liquids: 7.9 4.8 7.4 7.9 7.2 Å²
```

Energies in meV/atom at 0 K. Strongest Bragg peak (S1 has 0.84; above 0.5 not counted as a glass). Share of the nominal anions bonded to another one.
```
melt  quench   E - E(S1)  V/V(S1)  Bragg peak  paired anions
   1  at once     +144.1     1.46        0.14           0.08
   2  at once     +198.2     1.47        0.18           0.11
   3  at once     +225.8     1.49        0.14           0.12
   4  at once     +192.5     1.50        0.12           0.08
   5  at once     +179.9     1.45        0.12           0.11
   1  cooled       +77.6     1.47        0.12           0.08
   2  cooled       +88.1     1.48        0.12           0.08
   3  cooled       +92.7     1.44        0.21           0.08
   4  cooled       +93.2     1.45        0.19           0.08
   5  cooled      +105.5     1.48        0.15           0.08
at once: 5 glasses, lowest +144.1, mean +188.1, standard deviation 29.8
cooled: 5 glasses, lowest +77.6, mean +91.4, standard deviation 10.1
```

The samples are small and were cooled in picoseconds, so a real amorphous film would lie lower, and the limit is an upper bound. The standard deviation is between melts, and leaves out the error of the potential. Only lattices were compared, with nothing calculated of the interface or of reactions at it. Matches in large cells often arise by chance. The glasses have more bonds between anions than the crystal, so they aren't quite the same compound in another arrangement.

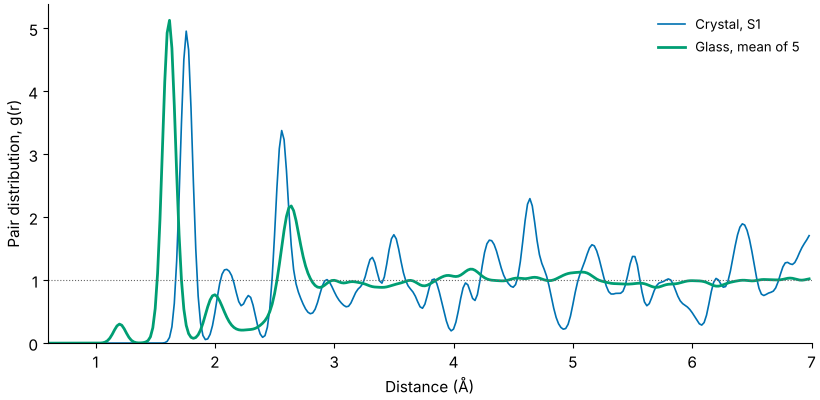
The pair distribution of all atoms in S1 and in the cooled glasses, broadened by 0.05 Å.

Each close polymorph's matches follow. Planes are indexed in the conventional cell on the first line, and a positive strain stretches the film.

```
F1: P-31m, a b c 4.675 4.675 4.445, angles 90.0 90.0 120.0, from DFT, at this ordering's positions with shared sites taken as one
substrate  face        film plane  cells, film:substrate  area (Å²)  film's strains (%)
CdTe       (1 1 1)     (0 0 1)                       1:1       18.4  -1.33 -1.33
Al2O3      (0 0 0 1)   (0 0 1)                       1:1       19.5  +1.59 +1.59
Pt         (1 1 1)     (0 0 1)                       1:3       20.0  +2.92 +2.92
Cu         (1 1 1)     (1 1 0)                      2:13       71.4  +2.12 -2.91
substrates that match: 4 of 29
```

```
F2: C2/c, a b c 9.794 8.986 5.337, angles 90.0 109.6 90.0, from DFT, at this ordering's positions with shared sites taken as one
substrate  face        film plane  cells, film:substrate  area (Å²)  film's strains (%)
SiC        (0 0 0 1)   (1 0 0)                       1:6       49.1  +2.63 -0.24
Cu         (1 1 1)     (0 0 1)                       1:8       43.9  +2.83 -2.93
MgO        (0 0 1)     (2 0 -1)                     2:12      105.2  +0.15 -1.16
GaAs       (1 1 1)     (1 0 0)                       2:7       96.7  +1.86 -0.98
Ge         (1 1 1)     (1 0 0)                       2:7       96.9  +1.95 -0.90
Au         (1 1 1)     (1 0 0)                      2:13       94.8  +0.82 -1.99
substrates that match: 6 of 29
```

```
F3: Pbcn, a b c 9.250 8.967 5.330, angles 90.0 90.0 90.0, from DFT, at this ordering's positions with shared sites taken as one
substrate  face        film plane  cells, film:substrate  area (Å²)  film's strains (%)
SiC        (0 0 0 1)   (0 1 0)                       1:6       49.1  -0.11 -0.31
LaAlO3     (0 0 0 1)   (0 1 0)                       1:2       49.6  +0.39 +0.20
AlN        (0 0 0 1)   (0 1 0)                       1:6       50.0  +0.78 +0.58
TiO2       (0 0 1)     (0 0 1)                       1:4       84.0  +2.22 -0.92
MgF2       (0 0 1)     (0 0 1)                       1:4       84.5  +2.49 -0.65
Cu         (1 1 1)     (0 0 1)                      1:15       82.4  +2.14 -2.80
substrates that match: 12 of 29, the first 6 shown
```

Those substrates' conventional cells, in Å, as relaxed in r²SCAN+rVV10:
```
CdTe     F-43m     6.523 6.523 6.523
Al2O3    R-3c      4.750 4.750 12.962
Pt       Fm-3m     3.929 3.929 3.929
Cu       Fm-3m     3.561 3.561 3.561
SiC      P6_3mc    3.074 3.074 10.063
MgO      Fm-3m     4.187 4.187 4.187
GaAs     F-43m     5.649 5.649 5.649
Ge       Fd-3m     5.654 5.654 5.654
Au       Fm-3m     4.103 4.103 4.103
LaAlO3   R-3c      5.351 5.351 13.075
AlN      P6_3mc    3.101 3.101 4.969
TiO2     P4_2/mnm  4.583 4.583 2.951
MgF2     P4_2/mnm  4.595 4.595 3.030
```
